# Photoelasticity: Sr2HSN, polymorph S4

The nominal charges in Sr2HSN are Sr +2, H +1, S -2 and N -3.

The modes are from r²SCAN+rVV10, and the response to a field from r²SCAN, in our DFT code.

A strain changes the refractive indices. The photoelastic tensor p is the slope of the inverse of ε∞ against the strain.

The relaxed cell was strained in each of the six ways, in both senses, with the atoms held at their fractional places. The stress in GPa, positive in tension, and the forces in eV/Å are from r²SCAN+rVV10 on a mesh of 7×5×4 k-points. ε∞ is from r²SCAN on a mesh of 5×3×3. Shears are engineering strains, and tensors are listed as xx, yy, zz, yz, xz and xy. Our DFT code returned:

```
strain xx +1%
stress 1.1328 0.3675 0.2654 0.0000 0.0000 0.0000
ε∞ 4.286901 4.278811 4.179233 0.000000 0.000000 0.000000
H1 0.00000 0.01152 0.01059
H2 0.00000 -0.01152 0.01059
N1 0.00000 -0.00720 -0.00312
N2 0.00000 0.00720 -0.00312
S1 0.00000 0.00650 -0.01285
S2 0.00000 -0.00650 -0.01285
Sr1 0.00000 -0.01572 0.00186
Sr2 0.00000 0.01572 0.00186
Sr3 0.00000 0.00943 0.00353
Sr4 0.00000 -0.00943 0.00353

strain xx -1%
stress -1.2022 -0.4072 -0.2428 0.0000 0.0000 0.0000
ε∞ 4.294956 4.323805 4.196191 0.000000 0.000000 0.000000
H1 0.00000 -0.01007 -0.01059
H2 0.00000 0.01007 -0.01059
N1 0.00000 0.00290 0.00608
N2 0.00000 -0.00290 0.00608
S1 0.00000 0.00088 0.01230
S2 0.00000 -0.00088 0.01230
Sr1 0.00000 0.01233 -0.00391
Sr2 0.00000 -0.01233 -0.00391
Sr3 0.00000 -0.01541 -0.00388
Sr4 0.00000 0.01541 -0.00388

strain yy +1%
stress 0.3634 1.1646 0.3428 0.0000 0.0000 0.0000
ε∞ 4.270652 4.297684 4.180921 0.000000 0.000000 0.000000
H1 0.00000 -0.03482 0.05851
H2 0.00000 0.03482 0.05851
N1 0.00000 0.01586 -0.05819
N2 0.00000 -0.01586 -0.05819
S1 0.00000 0.00786 -0.01805
S2 0.00000 -0.00786 -0.01805
Sr1 0.00000 0.00603 0.00059
Sr2 0.00000 -0.00603 0.00059
Sr3 0.00000 0.00522 0.01713
Sr4 0.00000 -0.00522 0.01713

strain yy -1%
stress -0.4115 -1.2241 -0.3221 0.0000 0.0000 0.0000
ε∞ 4.310761 4.305211 4.194603 0.000000 0.000000 0.000000
H1 0.00000 0.03672 -0.05878
H2 0.00000 -0.03672 -0.05878
N1 0.00000 -0.02062 0.06137
N2 0.00000 0.02062 0.06137
S1 0.00000 -0.00043 0.01783
S2 0.00000 0.00043 0.01783
Sr1 0.00000 -0.00852 -0.00260
Sr2 0.00000 0.00852 -0.00260
Sr3 0.00000 -0.01182 -0.01783
Sr4 0.00000 0.01182 -0.01783

strain zz +1%
stress 0.2471 0.3248 1.6442 0.0000 0.0000 0.0000
ε∞ 4.283720 4.294592 4.170481 0.000000 0.000000 0.000000
H1 0.00000 -0.11900 0.26753
H2 0.00000 0.11900 0.26753
N1 0.00000 0.09924 -0.18259
N2 0.00000 -0.09924 -0.18259
S1 0.00000 0.00144 0.00180
S2 0.00000 -0.00144 0.00180
Sr1 0.00000 -0.00286 -0.00534
Sr2 0.00000 0.00286 -0.00534
Sr3 0.00000 0.00884 -0.08140
Sr4 0.00000 -0.00884 -0.08140

strain zz -1%
stress -0.2615 -0.3406 -1.7947 0.0000 0.0000 0.0000
ε∞ 4.296500 4.306790 4.205433 0.000000 0.000000 0.000000
H1 0.00000 0.13021 -0.28235
H2 0.00000 -0.13021 -0.28235
N1 0.00000 -0.11030 0.18794
N2 0.00000 0.11030 0.18794
S1 0.00000 0.00560 -0.00449
S2 0.00000 -0.00560 -0.00449
Sr1 0.00000 -0.00074 0.00379
Sr2 0.00000 0.00074 0.00379
Sr3 0.00000 -0.01706 0.09510
Sr4 0.00000 0.01706 0.09510

strain yz +2%
stress -0.0153 0.0178 -0.0023 0.7707 0.0000 0.0000
ε∞ 4.290588 4.301913 4.187550 0.014640 0.000000 0.000000
H1 0.00000 0.13339 -0.25964
H2 0.00000 0.13035 0.24657
N1 0.00000 -0.12240 0.26501
N2 0.00000 -0.11754 -0.24864
S1 0.00000 -0.02563 0.01520
S2 0.00000 -0.03295 -0.01631
Sr1 0.00000 -0.00620 0.00511
Sr2 0.00000 -0.00341 -0.00860
Sr3 0.00000 0.01750 0.00142
Sr4 0.00000 0.02688 -0.00012

strain yz -2%
stress -0.0153 0.0178 -0.0023 -0.7707 0.0000 0.0000
ε∞ 4.290588 4.301913 4.187551 -0.014640 0.000000 0.000000
H1 0.00000 -0.13035 0.24655
H2 0.00000 -0.13339 -0.25963
N1 0.00000 0.11753 -0.24863
N2 0.00000 0.12239 0.26500
S1 0.00000 0.03295 -0.01631
S2 0.00000 0.02563 0.01520
Sr1 0.00000 0.00341 -0.00859
Sr2 0.00000 0.00621 0.00511
Sr3 0.00000 -0.02688 -0.00011
Sr4 0.00000 -0.01751 0.00142

strain xz +2%
stress 0.0167 -0.0122 0.0098 0.0000 0.6355 0.0000
ε∞ 4.291200 4.301310 4.187537 0.000000 0.009070 0.000000
H1 0.04749 -0.00021 0.00161
H2 0.04749 0.00021 0.00161
N1 -0.02939 -0.00183 0.00074
N2 -0.02939 0.00183 0.00074
S1 -0.01671 0.00431 -0.00052
S2 -0.01671 -0.00431 -0.00052
Sr1 0.00651 -0.00201 -0.00115
Sr2 0.00651 0.00201 -0.00115
Sr3 -0.00790 -0.00243 -0.00069
Sr4 -0.00790 0.00243 -0.00069

strain xz -2%
stress 0.0167 -0.0122 0.0098 0.0000 -0.6355 0.0000
ε∞ 4.291200 4.301310 4.187537 0.000000 -0.009070 0.000000
H1 -0.04749 -0.00021 0.00161
H2 -0.04749 0.00021 0.00161
N1 0.02939 -0.00183 0.00074
N2 0.02939 0.00183 0.00074
S1 0.01671 0.00431 -0.00052
S2 0.01671 -0.00431 -0.00052
Sr1 -0.00651 -0.00201 -0.00115
Sr2 -0.00651 0.00201 -0.00115
Sr3 0.00790 -0.00244 -0.00069
Sr4 0.00790 0.00244 -0.00069

strain xy +2%
stress -0.0656 -0.0646 -0.0004 0.0000 0.0000 1.0275
ε∞ 4.288090 4.298958 4.187094 0.000000 0.000000 -0.010206
H1 0.00506 0.00049 0.00006
H2 -0.00506 -0.00049 0.00006
N1 -0.00060 -0.00227 0.00218
N2 0.00060 0.00227 0.00218
S1 0.00375 0.00291 0.00147
S2 -0.00375 -0.00291 0.00147
Sr1 -0.02712 0.00054 -0.00169
Sr2 0.02712 -0.00054 -0.00169
Sr3 0.02019 -0.00566 -0.00203
Sr4 -0.02019 0.00566 -0.00203

strain xy -2%
stress -0.0656 -0.0646 -0.0004 0.0000 0.0000 -1.0275
ε∞ 4.288090 4.298958 4.187094 0.000000 0.000000 0.010206
H1 -0.00506 0.00049 0.00006
H2 0.00506 -0.00049 0.00006
N1 0.00060 -0.00227 0.00218
N2 -0.00060 0.00227 0.00218
S1 -0.00375 0.00291 0.00147
S2 0.00375 -0.00291 0.00147
Sr1 0.02712 0.00054 -0.00168
Sr2 -0.02712 -0.00054 -0.00168
Sr3 -0.02019 -0.00566 -0.00203
Sr4 0.02019 0.00566 -0.00203
```

For the strain xx, ε∞ xx has the slope (4.286901 − 4.294956)/0.02 = -0.4027. The slope of the inverse is −ε∞⁻¹ (slope) ε∞⁻¹. Here and for the indices, ε∞ is the unstrained one of the permittivity's run, from a mesh of 5×3×3, whose xx, yy, zz, yz, xz and xy are 4.3105, 4.3079, 4.2254, 0.0000, 0.0000, 0.0000. With the light's pairs xx, yy, zz, yz, xz and xy as rows and the strains as columns, and averaged over the symmetry, p with the atoms held is:

```
 0.022   0.108   0.034   0.000   0.000   0.000
 0.121   0.020   0.033   0.000   0.000   0.000
 0.047   0.038   0.098   0.000   0.000   0.000
 0.000   0.000   0.000  -0.040   0.000   0.000
 0.000   0.000   0.000   0.000  -0.025   0.000
 0.000   0.000   0.000   0.000   0.000   0.027
```

The strain's forces shift the atoms by the inverse of the force constants times those forces, and the Raman tensors turn the shifts into a further change of ε∞, 4π/V times their product. That adds:

```
-0.009   0.005   0.052   0.000   0.000   0.000
 0.009   0.018   0.023   0.000   0.000   0.000
-0.014   0.023   0.093   0.000   0.000   0.000
 0.000   0.000   0.000   0.004   0.000   0.000
 0.000   0.000   0.000   0.000  -0.003   0.000
 0.000   0.000   0.000   0.000   0.000  -0.004
```

So the whole tensor is:

```
 0.013   0.113   0.086   0.000   0.000   0.000
 0.130   0.039   0.056   0.000   0.000   0.000
 0.033   0.062   0.191   0.000   0.000   0.000
 0.000   0.000   0.000  -0.036   0.000   0.000
 0.000   0.000   0.000   0.000  -0.028   0.000
 0.000   0.000   0.000   0.000   0.000   0.024
```

The strain xx was repeated from a mesh of 7×5×4, which returned these values of ε∞ for its two senses:

```
4.304021 4.285433 4.216702 0.000000 0.000000 0.000000
4.315280 4.330397 4.233999 0.000000 0.000000 0.000000
```

Its largest entry is p₃₃ = 0.191. The entries with the atoms held miss the crystal's symmetry by up to 0.0000, the tests of the frequencies move the ions' part by up to 0.0001, and the Raman tensors' error by up to 0.0076. That repeat moves its column by up to 0.0086. In quadrature, and rounded up, that is ±0.012. The cutoff and the size of the strains weren't tested.

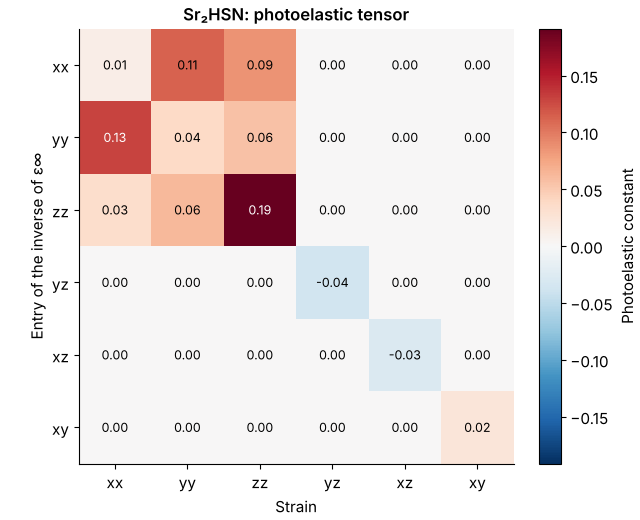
The photoelastic constants of polymorph S4 of Sr2HSN, with the atoms free: the change of each entry of the inverse of ε∞ for each strain.

The same stresses and forces give the elastic constants in GPa, with the atoms free:

```
112.3   38.2   29.3    0.0    0.0    0.0
 38.2  106.0   25.8    0.0    0.0    0.0
 29.3   25.8   97.2    0.0    0.0    0.0
  0.0    0.0    0.0   26.9    0.0    0.0
  0.0    0.0    0.0    0.0   22.0    0.0
  0.0    0.0    0.0    0.0    0.0   49.6
```

Their inverse gives the strains for a pressure of 1 GPa as -0.5027, -0.5866, -0.7219, 0.0000, 0.0000, 0.0000%. Through p, ε∞ then changes by 0.02509, 0.02386 and 0.03411 along x, y and z, and over 2n that is 0.00604, 0.00575 and 0.00830 in the index for each GPa.

Sound bends light in proportion to n⁶p²/ρv³. The density ρ is 3844 kg/m³, and the speed v of a compression along each axis, taken as √(C/ρ) with that axis's own constant, is 5406, 5251 and 5028 m/s. With the light's polarisation as rows and the sound's direction as columns, the figures in 10⁻¹⁵ s³/kg are:

```
0.02  1.83  1.22
2.22  0.22  0.52
0.14  0.52  5.65
```

That leaves out the coupling to shear waves along an axis of low symmetry.

The error bars are numerical, and rounded up. They leave out the functional's own error, which is usually the larger, and all effects of temperature.

```
Our DFT code, r²SCAN+rVV10, the stress and forces of a strained cell: 10 atoms (Pmn2_1 at rest), 7×5×4 k-points, 500 eV, 20 s (median of 3 runs) on 16 CPU threads (Intel(R) Xeon(R) Processor @ 2.30GHz)
Our DFT code, r²SCAN, ε∞ of a strained cell: 10 atoms (Pmn2_1 at rest), 5×3×3 k-points, 500 eV, 38 s (median of 2 runs) on 16 CPU threads (Intel(R) Xeon(R) Processor)
Our DFT code, r²SCAN+rVV10, the stress and forces of a strained cell: 10 atoms (Pmn2_1 at rest), 7×5×4 k-points, 500 eV, 38 s (median of 9 runs) on 16 CPU threads (Intel(R) Xeon(R) Processor @ 2.50GHz)
Our DFT code, r²SCAN, ε∞ of a strained cell: 10 atoms (Pmn2_1 at rest), 5×3×3 k-points, 500 eV, 56 s (median of 10 runs) on 16 CPU threads (Intel(R) Xeon(R) Processor @ 2.50GHz)
Our DFT code, r²SCAN, ε∞ of a strained cell, from a finer mesh: 10 atoms (Pmn2_1 at rest), 7×5×4 k-points, 500 eV, 116 s (median of 2 runs) on 16 CPU threads (Intel(R) Xeon(R) Processor @ 2.30GHz)
```
